# Growing a film: the amorphous limit and substrates: CaTi2V4O15, polymorph S12

The nominal charges in CaTi2V4O15 are Ca +2, Ti +4, V +5 and O -2.

Five copies of S1, of 132 atoms each, were melted in the learned potential at 3200 K, which is superheated and no melting point, and held there for 8 ps. Each liquid was relaxed as it stood, and also cooled from 2400 to 640 K at 55 K/ps and then relaxed.

To melt it, the crystal was expanded and heated in steps. The slowest element's mean square displacement in each step, as the median of the five, and then in each held liquid over its second half:
```
1200 K  0.90 Å²
1600 K  1.40 Å²
2000 K  2.45 Å²
2500 K  3.96 Å²
3200 K  9.40 Å²
in the liquids: 10.8 14.2 17.5 12.9 14.9 Å²
```

Energies in meV/atom at 0 K. Strongest Bragg peak (S1 has 1.00; above 0.5 not counted as a glass). Share of the nominal anions bonded to another one.
```
melt  quench   E - E(S1)  V/V(S1)  Bragg peak  paired anions
   1  at once     +130.4     1.12        0.12           0.02
   2  at once     +114.0     1.17        0.13           0.00
   3  at once     +149.7     1.09        0.15           0.02
   4  at once     +123.2     1.14        0.11           0.02
   5  at once     +110.6     1.12        0.16           0.00
   1  cooled       +70.3     1.13        0.13           0.00
   2  cooled       +78.0     1.14        0.17           0.00
   3  cooled       +73.5     1.10        0.14           0.00
   4  cooled       +70.0     1.18        0.12           0.00
   5  cooled       +93.6     1.17        0.12           0.00
at once: 5 glasses, lowest +110.6, mean +125.6, standard deviation 15.6
cooled: 5 glasses, lowest +70.0, mean +77.1, standard deviation 9.8
```

The samples are small and were cooled in picoseconds, so a real amorphous film would lie lower, and the limit is an upper bound. The standard deviation is between melts, and leaves out the error of the potential. Only lattices were compared, with nothing calculated of the interface or of reactions at it. Matches in large cells often arise by chance.

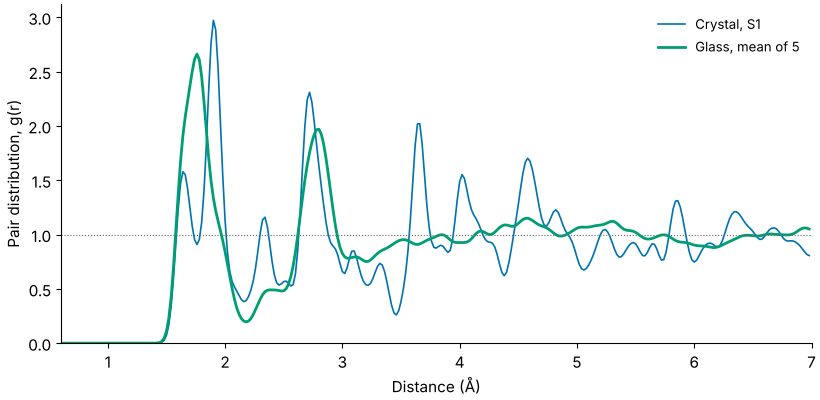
The pair distribution of all atoms in S1 and in the cooled glasses, broadened by 0.05 Å.

Each close polymorph's matches follow. Planes are indexed in the conventional cell on the first line, and a positive strain stretches the film.

```
S12: C2, a b c 15.128 5.340 9.061, angles 90.0 121.5 90.0, from DFT
substrate  face        film plane  cells, film:substrate  area (Å²)  film's strains (%)
CaF2       (0 0 1)     (2 0 -1)                      1:3       43.9  +1.36 -1.35
SiC        (0 0 0 1)   (0 0 1)                       1:5       40.9  +1.60 -0.30
Si         (0 0 1)     (2 0 -1)                      1:3       44.3  +1.77 -0.96
GaP        (0 0 1)     (2 0 -1)                      1:3       44.4  +1.85 -0.87
AlN        (0 0 0 1)   (0 0 1)                       1:5       41.7  +2.51 +0.59
LaAlO3     (0 0 0 1)   (1 0 0)                       1:2       49.6  +2.29 +0.21
substrates that match: 10 of 29, the first 6 shown
```

```
S40: P1, a b c 5.314 7.915 15.804, angles 95.6 97.6 107.8, from DFT
substrate  face        film plane  cells, film:substrate  area (Å²)  film's strains (%)
SiC        (0 0 0 1)   (0 0 1)                       1:5       40.9  +2.90 -0.68
LaAlO3     (0 0 0 1)   (0 1 1)                       1:4       99.2  +1.82 -0.07
AlN        (0 0 0 1)   (0 1 1)                      1:12      100.0  +2.22 +0.31
substrates that match: 3 of 29
```

```
S68: P1, a b c 5.323 7.867 8.401, angles 69.6 76.1 72.7, from DFT
substrate  face        film plane  cells, film:substrate  area (Å²)  film's strains (%)
SiC        (0 0 0 1)   (0 1 1)                       1:6       49.1  +1.43 -2.13
LaAlO3     (0 0 0 1)   (0 1 1)                       1:2       49.6  +1.94 -1.63
AlN        (0 0 0 1)   (0 1 1)                       1:6       50.0  +2.34 -1.25
MgO        (0 0 1)     (0 1 0)                      2:10       87.6  +2.82 -1.83
Ge         (1 1 1)     (0 1 1)                       2:7       96.9  +0.76 -2.77
GaAs       (1 1 1)     (0 1 1)                       2:7       96.7  +0.67 -2.86
substrates that match: 6 of 29
```

```
F1: C2/m, a b c 14.943 3.630 20.782, angles 90.0 98.8 90.0, from DFT, at this ordering's positions with shared sites taken as one
substrates that match: 0 of 29
```

```
F3: P-1, a b c 5.028 7.210 15.152, angles 97.0 90.1 109.3, from DFT, at this ordering's positions with shared sites taken as one
substrate  face        film plane  cells, film:substrate  area (Å²)  film's strains (%)
Cu         (1 1 1)     (0 1 1)                      1:16       87.8  +0.69 -0.22
Au         (1 1 1)     (0 1 -1)                     1:11       80.2  +1.15 -0.14
MgO        (1 1 1)     (0 1 0)                      1:10       75.9  +1.99 -2.31
Al2O3      (0 1 -1 2)  (0 1 -2)                      1:4       97.2  +1.97 -0.28
substrates that match: 4 of 29
```

```
F2: C2/m, a b c 14.986 3.603 20.382, angles 90.0 100.9 90.0, from DFT, at this ordering's positions with shared sites taken as one
substrates that match: 0 of 29
```

```
S35: P1, a b c 5.144 7.283 15.510, angles 83.0 89.6 69.4, from DFT
substrate  face        film plane  cells, film:substrate  area (Å²)  film's strains (%)
MgO        (1 1 1)     (0 1 1)                      1:11       83.5  +1.09 -0.42
Cu         (1 1 1)     (0 1 -1)                     1:16       87.8  -1.44 -2.23
Au         (1 1 1)     (0 1 1)                      1:11       80.2  -0.93 -2.41
Al2O3      (0 1 -1 2)  (0 1 2)                       1:4       97.2  -0.41 -1.64
substrates that match: 4 of 29
```

```
S30: Cm, a b c 14.828 3.633 20.724, angles 90.0 103.4 90.0, from DFT
substrates that match: 0 of 29
```

```
S26: P1, a b c 5.149 7.253 16.341, angles 90.0 84.3 69.4, from DFT
substrate  face        film plane  cells, film:substrate  area (Å²)  film's strains (%)
Al2O3      (1 1 -2 0)  (0 1 -2)                      1:3      106.6  +1.20 -1.56
substrates that match: 1 of 29
```

```
S24: Cm, a b c 9.833 3.663 16.483, angles 90.0 106.5 90.0, from DFT
substrate  face        film plane  cells, film:substrate  area (Å²)  film's strains (%)
MgF2       (1 1 0)     (1 0 0)                       2:6      118.1  +0.80 -2.94
substrates that match: 1 of 29
```

```
S119: C2/m, a b c 10.101 3.610 17.575, angles 90.0 96.2 90.0, from DFT
substrates that match: 0 of 29
```

Those substrates' conventional cells, in Å, as relaxed in r²SCAN+rVV10:
```
CaF2     Fm-3m     5.413 5.413 5.413
SiC      P6_3mc    3.074 3.074 10.063
Si       Fd-3m     5.434 5.434 5.434
GaP      F-43m     5.439 5.439 5.439
AlN      P6_3mc    3.101 3.101 4.969
LaAlO3   R-3c      5.351 5.351 13.075
MgO      Fm-3m     4.187 4.187 4.187
Ge       Fd-3m     5.654 5.654 5.654
GaAs     F-43m     5.649 5.649 5.649
Cu       Fm-3m     3.561 3.561 3.561
Au       Fm-3m     4.103 4.103 4.103
Al2O3    R-3c      4.750 4.750 12.962
MgF2     P4_2/mnm  4.595 4.595 3.030
```
